# Photoelasticity: CsPoF3, polymorph S39

The nominal charges in CsPoF3 are Cs +1, Po +2 and F -1.

The modes are from r²SCAN+rVV10, and the response to a field from r²SCAN, in our DFT code.

A strain changes the refractive indices. The photoelastic tensor p is the slope of the inverse of ε∞ against the strain.

The relaxed cell was strained in each of the six ways, in both senses, with the atoms held at their fractional places. The stress in GPa, positive in tension, and the forces in eV/Å are from r²SCAN+rVV10 on a mesh of 6×5×3 k-points. ε∞ is from r²SCAN on a mesh of 4×3×2. That was only the starting mesh: at a gap of 0.65 eV our DFT code was left to choose the final one, which needn't settle ε∞ itself, and a finer start needn't end on a finer mesh. Shears are engineering strains, and tensors are listed as xx, yy, zz, yz, xz and xy. Our DFT code returned:

```
strain xx +1%
stress 0.8511 0.3268 0.4463 0.0372 0.0024 0.0142
ε∞ 2.935569 3.811193 2.653585 -0.023570 -0.083486 -0.279549
F1 0.13399 -0.00796 0.07537
F2 -0.12501 0.01992 -0.06623
F3 0.07105 -0.00959 -0.06433
F4 -0.02619 -0.02459 -0.03360
F5 0.07648 0.00669 -0.06658
F6 -0.07658 -0.00055 0.05975
F7 0.12529 -0.00698 -0.08973
F8 0.01371 -0.03412 0.00268
F9 -0.11593 0.01554 0.07818
F10 -0.04916 -0.02851 0.05073
F11 -0.11605 0.01427 -0.07907
F12 0.12354 -0.00904 0.09255
F13 0.04237 -0.00271 0.04066
F14 -0.11050 -0.04699 -0.06849
F15 0.07944 0.04767 0.04992
F16 0.04323 -0.04793 -0.00464
F17 0.05031 0.03754 -0.05134
F18 -0.06668 -0.03218 0.07233
F19 0.07757 0.03617 -0.04589
F20 -0.10330 -0.05104 -0.00399
F21 0.07251 0.04550 0.06176
F22 -0.09466 -0.03627 0.06574
F23 -0.08791 -0.04327 -0.08585
F24 0.14587 -0.00705 0.00634
Cs1 0.00153 -0.00222 -0.00226
Cs2 -0.00422 0.00454 0.00909
Cs3 -0.00184 -0.00275 -0.00196
Cs4 -0.00381 0.00322 0.00272
Cs5 0.00103 0.00014 0.00269
Cs6 0.00363 -0.00324 -0.00813
Cs7 -0.01375 0.01881 -0.00048
Cs8 0.01781 -0.01843 0.00041
Po1 -0.04706 0.09374 -0.00942
Po2 0.02786 0.00257 0.01562
Po3 -0.00923 0.02646 0.02838
Po4 0.00847 -0.02556 -0.02916
Po5 0.05848 -0.02299 -0.02168
Po6 -0.12003 0.08983 0.01777
Po7 -0.02063 0.02314 0.03541
Po8 0.01837 -0.02183 -0.03528

strain xx -1%
stress -0.9042 -0.3416 -0.4887 -0.0393 -0.0036 -0.0148
ε∞ 2.961627 3.852907 2.672418 -0.025782 -0.081390 -0.274564
F1 -0.14354 0.00759 -0.08488
F2 0.13385 -0.02070 0.07530
F3 -0.07148 0.01220 0.06665
F4 0.02654 0.02480 0.03709
F5 -0.07956 -0.00661 0.07306
F6 0.07996 0.00035 -0.06593
F7 -0.13179 0.00696 0.09663
F8 -0.01301 0.03411 -0.00346
F9 0.12250 -0.01659 -0.08492
F10 0.04881 0.02782 -0.05219
F11 0.12164 -0.01491 0.08550
F12 -0.12939 0.00909 -0.10055
F13 -0.04326 0.00392 -0.04438
F14 0.11573 0.05174 0.07500
F15 -0.08235 -0.05174 -0.05396
F16 -0.04454 0.04779 0.00495
F17 -0.05206 -0.03894 0.05539
F18 0.06849 0.03474 -0.07786
F19 -0.07988 -0.03781 0.04633
F20 0.10770 0.05110 0.00373
F21 -0.07383 -0.04654 -0.06492
F22 0.09713 0.03777 -0.06714
F23 0.08996 0.04481 0.09093
F24 -0.15543 0.01171 -0.00645
Cs1 -0.00177 0.00159 0.00277
Cs2 0.00478 -0.00389 -0.01060
Cs3 0.00080 0.00209 0.00202
Cs4 0.00553 -0.00243 -0.00309
Cs5 -0.00126 0.00108 -0.00294
Cs6 -0.00427 0.00314 0.00953
Cs7 0.01463 -0.02246 0.00140
Cs8 -0.01816 0.02108 -0.00082
Po1 0.05005 -0.09651 0.00540
Po2 -0.03203 -0.00213 -0.01155
Po3 0.00740 -0.02708 -0.02948
Po4 -0.00648 0.02563 0.03022
Po5 -0.06182 0.02221 0.01690
Po6 0.12798 -0.09339 -0.01342
Po7 0.02043 -0.02375 -0.03719
Po8 -0.01802 0.02213 0.03690

strain yy +1%
stress 0.3222 0.9078 0.3550 -0.0478 -0.0434 -0.0375
ε∞ 2.942104 3.843942 2.652007 -0.025894 -0.081826 -0.277865
F1 0.03343 0.00056 0.02356
F2 -0.04496 0.00870 -0.02659
F3 0.02670 -0.03036 -0.04434
F4 0.00306 -0.03244 -0.04522
F5 0.01002 0.00051 -0.01955
F6 -0.01897 0.00888 0.02863
F7 0.03500 0.00196 -0.01713
F8 0.04490 -0.27466 0.01703
F9 -0.05013 0.00978 0.02437
F10 -0.01453 -0.05455 0.05633
F11 -0.04094 0.01622 -0.03580
F12 0.03201 -0.00748 0.02369
F13 0.00886 -0.03360 0.04012
F14 -0.03546 -0.04677 -0.03350
F15 0.05359 0.06573 0.04684
F16 0.06782 -0.24536 -0.01752
F17 0.03082 0.02440 -0.03779
F18 -0.01685 -0.01035 0.01494
F19 0.05076 0.07644 -0.06213
F20 -0.02611 -0.06922 0.00235
F21 0.04116 0.05804 0.05698
F22 -0.03856 -0.05332 0.04546
F23 -0.02850 -0.04539 -0.03282
F24 0.02402 -0.02421 -0.00509
Cs1 -0.00366 0.00781 0.00255
Cs2 -0.01086 -0.00239 0.01276
Cs3 -0.01320 -0.00969 0.00572
Cs4 0.00936 0.00817 -0.00544
Cs5 0.00181 -0.00953 -0.00291
Cs6 0.00963 0.00902 -0.01479
Cs7 -0.01959 -0.02012 0.00929
Cs8 0.02396 0.02562 -0.00866
Po1 0.02660 0.19086 -0.00857
Po2 -0.10801 0.11932 0.03151
Po3 -0.03000 -0.03688 0.07251
Po4 0.02989 0.03796 -0.07073
Po5 -0.05032 0.17455 -0.02409
Po6 -0.01479 0.16195 -0.00037
Po7 -0.02479 -0.03419 0.06070
Po8 0.02682 0.03400 -0.06232

strain yy -1%
stress -0.3464 -0.9730 -0.3888 0.0553 0.0504 0.0379
ε∞ 2.955975 3.821285 2.673832 -0.023383 -0.082923 -0.276301
F1 -0.03556 0.00043 -0.02582
F2 0.04669 -0.00994 0.02859
F3 -0.02762 0.02947 0.04847
F4 -0.00233 0.03478 0.05314
F5 -0.01117 0.00081 0.02093
F6 0.02023 -0.00985 -0.02996
F7 -0.03680 -0.00178 0.01643
F8 -0.05116 0.30166 -0.01989
F9 0.05286 -0.01052 -0.02403
F10 0.01539 0.05920 -0.06232
F11 0.04269 -0.01594 0.03492
F12 -0.03358 0.00726 -0.02302
F13 -0.00995 0.03360 -0.04689
F14 0.03650 0.04924 0.03648
F15 -0.05577 -0.06871 -0.05006
F16 -0.07716 0.26666 0.02020
F17 -0.03251 -0.02359 0.03904
F18 0.01736 0.01075 -0.01549
F19 -0.05263 -0.08011 0.06442
F20 0.03163 0.07665 -0.00284
F21 -0.04251 -0.05927 -0.05831
F22 0.03901 0.05521 -0.04624
F23 0.02915 0.04675 0.03312
F24 -0.02609 0.02112 0.00594
Cs1 0.00362 -0.00924 -0.00202
Cs2 0.01167 0.00346 -0.01408
Cs3 0.01262 0.01059 -0.00678
Cs4 -0.00863 -0.00866 0.00625
Cs5 -0.00182 0.01138 0.00276
Cs6 -0.01040 -0.00983 0.01600
Cs7 0.02171 0.02080 -0.00969
Cs8 -0.02551 -0.02757 0.00956
Po1 -0.01918 -0.20433 0.00208
Po2 0.10987 -0.13113 -0.02768
Po3 0.03104 0.03967 -0.07800
Po4 -0.03086 -0.04142 0.07623
Po5 0.05228 -0.18854 0.02099
Po6 0.01914 -0.17923 0.00620
Po7 0.02585 0.03736 -0.06531
Po8 -0.02807 -0.03719 0.06668

strain zz +1%
stress 0.4488 0.3620 0.8720 -0.0167 -0.0512 0.0254
ε∞ 2.932698 3.818302 2.656841 -0.025008 -0.084151 -0.277874
F1 0.08475 0.00196 0.09263
F2 -0.06678 0.00264 -0.08143
F3 0.05022 -0.01610 -0.11916
F4 -0.02160 -0.03343 -0.13175
F5 0.06932 0.00627 -0.11411
F6 -0.05936 0.01133 0.10042
F7 0.08759 -0.00281 -0.13095
F8 0.00979 -0.02895 0.01173
F9 -0.06522 0.01083 0.11282
F10 -0.03410 -0.03836 0.11829
F11 -0.07723 0.02236 -0.08723
F12 0.08670 -0.00992 0.09500
F13 0.03591 -0.01510 0.13141
F14 -0.07255 -0.03955 -0.08931
F15 0.05530 0.03558 0.08095
F16 0.00721 -0.03001 -0.01275
F17 0.04614 0.04247 -0.09758
F18 -0.06435 -0.03211 0.11157
F19 0.05237 0.04783 -0.11522
F20 -0.03212 -0.02560 -0.00592
F21 0.05709 0.06087 0.09220
F22 -0.07899 -0.05374 0.13856
F23 -0.07167 -0.05410 -0.10163
F24 0.04068 -0.00420 0.00601
Cs1 0.00113 -0.00233 0.00045
Cs2 -0.00993 -0.00081 0.01002
Cs3 0.01067 0.00255 0.01367
Cs4 -0.01046 -0.00201 -0.01362
Cs5 -0.00301 0.00723 0.00030
Cs6 0.00896 0.00390 -0.01065
Cs7 -0.00419 -0.00074 0.00701
Cs8 0.00412 0.00195 -0.00662
Po1 -0.01490 0.09720 0.01803
Po2 0.00621 -0.02680 -0.01413
Po3 -0.05165 -0.01269 0.06321
Po4 0.05135 0.01079 -0.06377
Po5 0.00239 -0.02711 0.01478
Po6 -0.03098 0.09190 -0.02295
Po7 -0.05394 -0.01885 0.05975
Po8 0.05518 0.01764 -0.05998

strain zz -1%
stress -0.4861 -0.3815 -0.9236 0.0193 0.0595 -0.0322
ε∞ 2.964630 3.845459 2.669411 -0.024262 -0.080732 -0.276252
F1 -0.09190 -0.00181 -0.09462
F2 0.07223 -0.00297 0.08266
F3 -0.05161 0.01770 0.12216
F4 0.02241 0.03576 0.13816
F5 -0.07832 -0.00678 0.12261
F6 0.06720 -0.01187 -0.10746
F7 -0.09388 0.00325 0.13605
F8 -0.00964 0.02882 -0.01335
F9 0.07032 -0.01208 -0.11730
F10 0.03441 0.04008 -0.12139
F11 0.08255 -0.02231 0.08936
F12 -0.09256 0.00943 -0.09819
F13 -0.03783 0.01632 -0.13738
F14 0.07785 0.04347 0.09093
F15 -0.05982 -0.03883 -0.08182
F16 -0.00737 0.02984 0.01408
F17 -0.05235 -0.04648 0.10412
F18 0.07156 0.03664 -0.11934
F19 -0.05606 -0.05147 0.11905
F20 0.03293 0.02557 0.00406
F21 -0.06147 -0.06408 -0.09516
F22 0.08406 0.05772 -0.14341
F23 0.07700 0.05731 0.10543
F24 -0.04100 0.00436 -0.00418
Cs1 -0.00151 0.00173 0.00003
Cs2 0.01098 0.00169 -0.01021
Cs3 -0.01256 -0.00281 -0.01502
Cs4 0.01256 0.00238 0.01483
Cs5 0.00345 -0.00673 -0.00055
Cs6 -0.01002 -0.00425 0.01084
Cs7 0.00453 -0.00006 -0.00746
Cs8 -0.00371 -0.00218 0.00759
Po1 0.02019 -0.10138 -0.02565
Po2 -0.00999 0.02859 0.02237
Po3 0.05318 0.01265 -0.06361
Po4 -0.05284 -0.01097 0.06414
Po5 -0.00006 0.03054 -0.02204
Po6 0.02852 -0.09783 0.02966
Po7 0.05633 0.01938 -0.06086
Po8 -0.05775 -0.01833 0.06083

strain yz +2%
stress 0.0604 -0.1254 -0.0617 0.5901 0.0593 -0.1050
ε∞ 2.957564 3.824418 2.661998 -0.005403 -0.084552 -0.290235
F1 0.01232 0.02921 0.01586
F2 0.01271 -0.01056 -0.00068
F3 0.01841 -0.06547 -0.01753
F4 -0.00609 -0.07396 -0.04809
F5 -0.03340 -0.00960 0.02074
F6 0.00395 -0.00588 0.02780
F7 0.01616 -0.02265 0.00329
F8 -0.00747 0.04029 -0.05865
F9 -0.03925 0.01235 0.01761
F10 0.02101 0.09918 -0.06067
F11 0.02503 -0.02914 0.03414
F12 0.00619 0.02679 -0.00076
F13 -0.02171 0.06667 -0.02627
F14 -0.05191 -0.06339 -0.05671
F15 0.05617 0.05817 0.05454
F16 0.01059 -0.03754 -0.05813
F17 -0.04810 -0.02039 0.08414
F18 0.02912 0.01190 -0.05330
F19 -0.08612 -0.09146 0.08443
F20 -0.00742 0.00799 -0.02854
F21 0.05994 0.07907 0.09705
F22 0.09317 0.09334 -0.09337
F23 -0.05289 -0.06004 -0.08073
F24 0.00695 -0.01085 0.00234
Cs1 0.00298 0.00053 0.00800
Cs2 -0.01267 0.04303 -0.00456
Cs3 -0.00808 0.01810 0.00581
Cs4 0.00720 -0.01559 -0.00270
Cs5 -0.00463 -0.00085 -0.00017
Cs6 0.00962 -0.04577 0.01251
Cs7 -0.00499 0.02022 -0.00046
Cs8 0.00405 -0.02174 0.00044
Po1 -0.01948 -0.02525 0.20922
Po2 0.00081 0.07877 -0.14559
Po3 -0.02681 0.19378 -0.03184
Po4 0.03100 -0.19217 0.02784
Po5 0.02278 -0.08481 -0.14977
Po6 -0.01643 0.00893 0.21135
Po7 -0.01963 0.15144 -0.03871
Po8 0.01689 -0.15268 0.04012

strain yz -2%
stress -0.0926 0.0807 0.0102 -0.5833 -0.0501 0.0968
ε∞ 2.944870 3.850718 2.664658 -0.043982 -0.080439 -0.265456
F1 -0.01431 -0.03111 -0.01892
F2 -0.01237 0.01178 0.00314
F3 -0.02406 0.06806 0.02282
F4 0.00870 0.08586 0.05957
F5 0.03231 0.00980 -0.01746
F6 -0.00394 0.00468 -0.02971
F7 -0.01936 0.01762 -0.00338
F8 0.00778 -0.03845 0.05707
F9 0.04345 -0.00783 -0.01747
F10 -0.01851 -0.08680 0.05312
F11 -0.02075 0.03020 -0.03480
F12 -0.01043 -0.02883 0.00065
F13 0.01491 -0.06380 0.01713
F14 0.05719 0.06360 0.06138
F15 -0.06161 -0.05889 -0.05954
F16 -0.00887 0.03873 0.05919
F17 0.04320 0.02159 -0.07740
F18 -0.02597 -0.01446 0.04902
F19 0.07634 0.08733 -0.07797
F20 0.00609 -0.00771 0.02849
F21 -0.06898 -0.08544 -0.10464
F22 -0.08405 -0.09165 0.08723
F23 0.06040 0.06354 0.08602
F24 -0.00503 0.01082 -0.00229
Cs1 -0.00276 -0.00227 -0.00812
Cs2 0.01407 -0.04257 -0.00035
Cs3 0.00716 -0.01843 -0.00895
Cs4 -0.00616 0.01627 0.00553
Cs5 0.00407 0.00358 0.00059
Cs6 -0.01064 0.04410 -0.00753
Cs7 0.00684 -0.01974 -0.00134
Cs8 -0.00551 0.02016 0.00179
Po1 0.00656 0.02729 -0.20720
Po2 0.02287 -0.08604 0.14600
Po3 0.03566 -0.18678 0.02122
Po4 -0.03943 0.18482 -0.01749
Po5 -0.01479 0.06185 0.14606
Po6 0.00751 -0.00156 -0.21027
Po7 0.02765 -0.14397 0.03037
Po8 -0.02525 0.14466 -0.03155

strain xz +2%
stress -0.0304 -0.1064 -0.1486 0.0537 0.7696 0.0712
ε∞ 2.941136 3.819865 2.658826 -0.026553 -0.069797 -0.270552
F1 0.16704 -0.00422 0.13965
F2 -0.12361 0.01837 -0.10789
F3 -0.09698 0.02877 0.08137
F4 -0.04574 -0.00879 -0.04467
F5 -0.11287 -0.02177 0.13784
F6 0.10594 0.00268 -0.11553
F7 -0.20258 0.02453 0.17109
F8 0.01029 -0.00458 0.01632
F9 0.14739 -0.04399 -0.12036
F10 0.06775 0.02397 -0.05713
F11 -0.13385 0.02725 -0.11712
F12 0.15399 -0.00627 0.14229
F13 0.06075 -0.01553 0.06570
F14 -0.13423 -0.06608 -0.12837
F15 0.07788 0.06104 0.09539
F16 -0.01703 0.01324 0.01707
F17 -0.07353 -0.05201 0.07998
F18 0.10806 0.04333 -0.12700
F19 -0.06621 -0.08207 0.09133
F20 -0.00542 -0.01045 -0.04820
F21 0.08682 0.06680 0.09259
F22 0.12987 0.09790 -0.15418
F23 -0.12054 -0.06762 -0.13061
F24 0.00874 0.00170 0.05610
Cs1 -0.00168 0.00351 0.00019
Cs2 0.01387 -0.01116 -0.02098
Cs3 -0.00332 -0.00731 0.02849
Cs4 0.00493 0.00563 -0.02978
Cs5 0.00232 -0.00492 -0.00279
Cs6 -0.01344 0.01075 0.01817
Cs7 0.00101 -0.00685 0.00161
Cs8 -0.00041 0.00722 -0.00070
Po1 0.00447 -0.01748 -0.05887
Po2 0.00728 -0.01385 0.04287
Po3 0.07414 -0.03050 -0.10810
Po4 -0.07453 0.03209 0.10719
Po5 -0.02832 0.02443 0.02782
Po6 0.02325 -0.01708 -0.04247
Po7 0.08310 -0.02870 -0.10985
Po8 -0.08461 0.02804 0.11152

strain xz -2%
stress -0.0424 0.0811 0.0726 -0.0558 -0.7653 -0.0758
ε∞ 2.956920 3.844885 2.667583 -0.022639 -0.095222 -0.283960
F1 -0.18957 0.00376 -0.15451
F2 0.14015 -0.02064 0.11911
F3 0.09143 -0.02252 -0.07714
F4 0.04984 0.00939 0.04958
F5 0.09783 0.01930 -0.11788
F6 -0.09190 -0.00310 0.09844
F7 0.18056 -0.02281 -0.15221
F8 -0.01104 0.00448 -0.01747
F9 -0.13104 0.03933 0.10687
F10 -0.06552 -0.02408 0.05520
F11 0.15103 -0.03181 0.13279
F12 -0.17382 0.00774 -0.16244
F13 -0.06633 0.01909 -0.07238
F14 0.15007 0.07734 0.14080
F15 -0.08660 -0.07047 -0.10359
F16 0.01455 -0.01243 -0.01561
F17 0.06718 0.04260 -0.06866
F18 -0.09680 -0.03334 0.10886
F19 0.05855 0.07543 -0.08520
F20 0.01134 0.01053 0.04928
F21 -0.09289 -0.07474 -0.10181
F22 -0.11631 -0.08902 0.14149
F23 0.13218 0.07617 0.14649
F24 -0.01422 -0.00215 -0.05729
Cs1 0.00101 -0.00385 0.00058
Cs2 -0.01260 0.01130 0.01883
Cs3 0.00102 0.00731 -0.03025
Cs4 -0.00218 -0.00528 0.03150
Cs5 -0.00168 0.00558 0.00234
Cs6 0.01234 -0.01073 -0.01620
Cs7 0.00003 0.00538 -0.00186
Cs8 0.00024 -0.00696 0.00151
Po1 0.00600 -0.00101 0.05484
Po2 -0.02065 0.02625 -0.03611
Po3 -0.07235 0.02496 0.10719
Po4 0.07261 -0.02683 -0.10626
Po5 0.00839 -0.00347 -0.03004
Po6 -0.00238 -0.00115 0.04341
Po7 -0.07896 0.02476 0.10648
Po8 0.08048 -0.02435 -0.10862

strain xy +2%
stress 0.0116 -0.0919 0.0406 -0.1034 0.0760 0.5236
ε∞ 2.936209 3.823594 2.664033 -0.028674 -0.081873 -0.263481
F1 0.01317 0.04758 0.00696
F2 0.03115 -0.03959 0.01951
F3 -0.00843 0.04146 0.02200
F4 -0.03647 0.00877 -0.00485
F5 0.02107 0.00104 -0.04268
F6 0.00560 0.01141 0.00167
F7 0.00638 0.05384 0.00985
F8 -0.07786 0.09172 -0.00857
F9 0.02444 -0.05820 -0.04129
F10 -0.03858 -0.02201 0.02248
F11 0.01775 -0.03052 0.01847
F12 0.01314 0.03798 0.02438
F13 0.00423 0.00972 -0.01783
F14 -0.05801 -0.06890 -0.04123
F15 0.05995 0.06916 0.04568
F16 -0.10393 0.16347 0.01233
F17 0.05596 0.01966 -0.02939
F18 -0.04906 -0.02342 0.02535
F19 0.04030 0.06727 -0.06980
F20 -0.08475 -0.06346 -0.01014
F21 0.05533 0.05045 0.05289
F22 -0.04647 -0.07159 0.07440
F23 -0.04875 -0.05569 -0.05582
F24 -0.00731 0.05709 0.00199
Cs1 0.00125 -0.00905 0.00871
Cs2 0.01064 -0.01324 -0.00766
Cs3 -0.00485 -0.00192 -0.00628
Cs4 0.00129 -0.00093 0.00479
Cs5 -0.00792 0.00650 -0.01021
Cs6 -0.00913 0.01126 0.00376
Cs7 0.04285 -0.05457 -0.00621
Cs8 -0.03814 0.05767 0.00716
Po1 0.17064 0.03334 -0.01992
Po2 -0.04301 -0.21491 -0.00072
Po3 0.04773 -0.09507 -0.02282
Po4 -0.04506 0.09350 0.02694
Po5 -0.08889 -0.10031 0.00669
Po6 0.16941 -0.01318 0.00310
Po7 0.04179 -0.06957 -0.02721
Po8 -0.03740 0.07321 0.02353

strain xy -2%
stress -0.0463 0.0586 -0.0743 0.0983 -0.0710 -0.5272
ε∞ 2.963722 3.844761 2.662086 -0.020401 -0.083046 -0.291779
F1 -0.01534 -0.04714 -0.01108
F2 -0.02968 0.03761 -0.01659
F3 0.00643 -0.03703 -0.01884
F4 0.03599 -0.00786 0.00800
F5 -0.02240 -0.00228 0.04459
F6 -0.00474 -0.00935 -0.00244
F7 -0.00738 -0.05408 -0.00799
F8 0.08082 -0.08619 0.00770
F9 -0.02246 0.05700 0.03888
F10 0.03762 0.02222 -0.02407
F11 -0.01708 0.03263 -0.01839
F12 -0.01362 -0.03944 -0.02548
F13 -0.00547 -0.00826 0.01423
F14 0.06480 0.07141 0.04966
F15 -0.06686 -0.07302 -0.05498
F16 0.10072 -0.15112 -0.01062
F17 -0.05869 -0.02204 0.03225
F18 0.05096 0.02565 -0.02811
F19 -0.04624 -0.06991 0.07656
F20 0.09124 0.07199 0.01043
F21 -0.05985 -0.05250 -0.05593
F22 0.05225 0.07263 -0.08035
F23 0.05324 0.05644 0.05900
F24 -0.00173 -0.05170 -0.00228
Cs1 -0.00184 0.00815 -0.00841
Cs2 -0.00966 0.01260 0.00573
Cs3 0.00522 0.00436 0.00505
Cs4 -0.00022 -0.00109 -0.00375
Cs5 0.00871 -0.00493 0.01018
Cs6 0.00815 -0.01014 -0.00174
Cs7 -0.03918 0.05630 0.00582
Cs8 0.03418 -0.06111 -0.00616
Po1 -0.17968 -0.04620 0.01511
Po2 0.05314 0.20223 0.00294
Po3 -0.04799 0.08811 0.01683
Po4 0.04516 -0.08700 -0.02145
Po5 0.10220 0.09428 -0.00685
Po6 -0.17614 0.01300 -0.00100
Po7 -0.04067 0.06363 0.02157
Po8 0.03609 -0.06788 -0.01800
```

For the strain xx, ε∞ xx has the slope (2.935569 − 2.961627)/0.02 = -1.3029. The slope of the inverse is −ε∞⁻¹ (slope) ε∞⁻¹. Here and for the indices, ε∞ is the unstrained one of the permittivity's run, from a mesh of 4×3×2, whose xx, yy, zz, yz, xz and xy are 2.9481, 3.8312, 2.6628, -0.0246, -0.0824, -0.2770. With the light's pairs xx, yy, zz, yz, xz and xy as rows and the strains as columns, and averaged over the symmetry, p with the atoms held is:

```
 0.159   0.081   0.190  -0.026   0.036   0.069
 0.148  -0.077   0.096   0.052   0.039   0.028
 0.134   0.154   0.090   0.008   0.026  -0.007
-0.006   0.013   0.008  -0.092   0.004   0.019
 0.022   0.001   0.031   0.004  -0.079   0.000
 0.047   0.006   0.030   0.055  -0.023  -0.054
```

The strain's forces shift the atoms by the inverse of the force constants times those forces, and the Raman tensors turn the shifts into a further change of ε∞, 4π/V times their product. That adds:

```
 0.084   0.047   0.160   0.035  -0.010  -0.020
 0.053   0.151   0.120  -0.046  -0.025  -0.001
 0.158   0.140   0.181  -0.018  -0.040   0.006
 0.009  -0.020  -0.006   0.059   0.001  -0.016
-0.020  -0.034  -0.028   0.003   0.056   0.011
-0.024   0.001   0.014  -0.055   0.028   0.043
```

So the whole tensor is:

```
 0.243   0.128   0.350   0.009   0.026   0.049
 0.201   0.074   0.215   0.005   0.014   0.027
 0.292   0.294   0.271  -0.010  -0.014   0.000
 0.003  -0.007   0.002  -0.033   0.004   0.003
 0.002  -0.033   0.003   0.007  -0.023   0.011
 0.023   0.007   0.044   0.000   0.004  -0.012
```

The strain xx was repeated from a mesh of 5×5×3, which returned these values of ε∞ for its two senses:

```
2.935986 3.811454 2.653728 -0.023542 -0.083513 -0.279559
2.962192 3.853147 2.672586 -0.025783 -0.081483 -0.274601
```

Its largest entry is p₁₃ = 0.350. The tests of the frequencies move the ions' part by up to 0.0001, and an error of 0% in every Raman tensor, half of the largest change that the finer mesh made in a tensor's square, by up to 0.0002. That repeat moves its column by up to 0.0008. In quadrature, and rounded up, that is ±0.001. The cutoff and the size of the strains weren't tested.

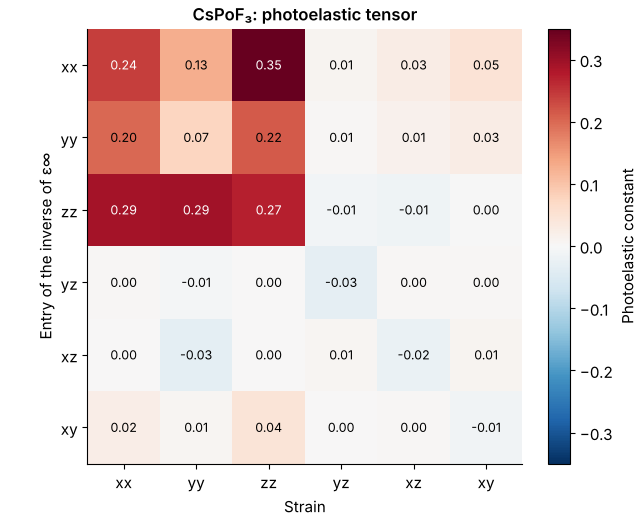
The photoelastic constants of polymorph S39 of CsPoF3, with the atoms free: the change of each entry of the inverse of ε∞ for each strain.

The same stresses and forces give the elastic constants in GPa, with the atoms free:

```
31.6   8.6   9.6   3.1   2.3   2.4
 8.6  20.3  10.3  -0.4  -0.4   2.0
 9.6  10.3  25.9   1.8   4.4  -0.2
 3.1  -0.4   1.8  12.6  -2.0  -1.7
 2.3  -0.4   4.4  -2.0   6.1   1.5
 2.4   2.0  -0.2  -1.7   1.5   8.4
```

Their inverse gives the strains for a pressure of 1 GPa as -2.0283, -2.8353, -2.5163, 1.3279, 2.6103, 1.0457%. Through p, ε∞ then changes by 0.13779, 0.15694 and 0.15319 along x, y and z, and over 2n that is 0.04013, 0.04009 and 0.04694 in the index for each GPa.

Sound bends light in proportion to n⁶p²/ρv³. The density ρ is 5543 kg/m³, and the speed v of a compression along each axis, taken as √(C/ρ) with that axis's own constant, is 2387, 1912 and 2161 m/s. With the light's polarisation as rows and the sound's direction as columns, the figures in 10⁻¹⁵ s³/kg are:

```
20.02  10.86  56.04
30.20   7.94  46.66
21.32  42.05  24.85
```

That leaves out the coupling to shear waves along an axis of low symmetry.

The error bars are numerical, and rounded up. They leave out the functional's own error, which is usually the larger, and all effects of temperature.

```
Our DFT code, r²SCAN+rVV10, the stress and forces of a strained cell: 40 atoms (P1 at rest), 6×5×3 k-points, 500 eV, 43 s (median of 12 runs) on one NVIDIA GB200 GPU
Our DFT code, r²SCAN, ε∞ of a strained cell: 40 atoms (P1 at rest), 4×3×2 k-points, 500 eV, 3.5 min (median of 12 runs) on one NVIDIA GB200 GPU
Our DFT code, r²SCAN, ε∞ of a strained cell, from a finer mesh: 40 atoms (P1 at rest), 5×5×3 k-points, 500 eV, 6.6 min (median of 2 runs) on one NVIDIA GB200 GPU
```
